# The search for the structures of K2Na5Li19Cu4Ag2Cl32 (part 1 of 2)

The nominal charges in K2Na5Li19Cu4Ag2Cl32 are K +1, Na +1, Li +1, Cu +1, Ag +1 and Cl -1. A search relaxed 38842 starts, in cells of up to 64 atoms, and found 5137 distinct states, numbered from the lowest. These energies come from a learned interatomic potential, not from DFT, and are for static structures at zero pressure. They are in meV per atom above the lowest state. A structure is given by its space group, its conventional cell in Å and degrees, and one atom of each site, with its Wyckoff position and fractional coordinates. Wave vectors and meshes refer to the primitive cell that was calculated, which isn't always the one printed. An atom's neighbours are those within 1.2 times the distance of its nearest, with each distance scaled by the two atoms' covalent radii, and any within the sum of those radii.

## The course of the search

Of the states, 625 lie within 5 meV/atom of the lowest, 2811 within 10, 5095 within 25, 5137 within 50 and 5137 within 100. After the first search, 3 more lineages each began from starts of their own, and then all were merged. Before the merger the first search ended at +0.1 meV/atom, and the others at +4.9, +3.5 and +3.3. No start reached the lowest state directly: it came from changing or reordering another, so a lower state may well exist. Within 50 meV/atom of it, starts reached 5091 states, 4359 of them only once and 70 twice. By the Chao1 estimate about 133778 more in that range were missed.

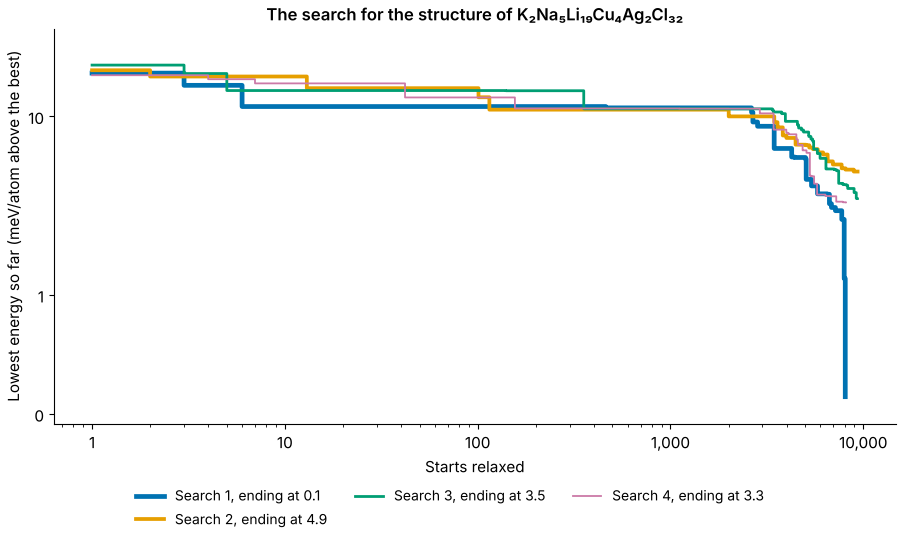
The lowest energy against the number of starts in 4 independent searches, which ended at 0.1, 4.9, 3.5 and 3.3 meV/atom above the lowest state. The first search's last step came from reordering its atoms. They were then merged, and 3,960 more starts, not shown, lowered it by 0.1 meV/atom. The energy axis is linear up to 1 meV/atom and logarithmic above.

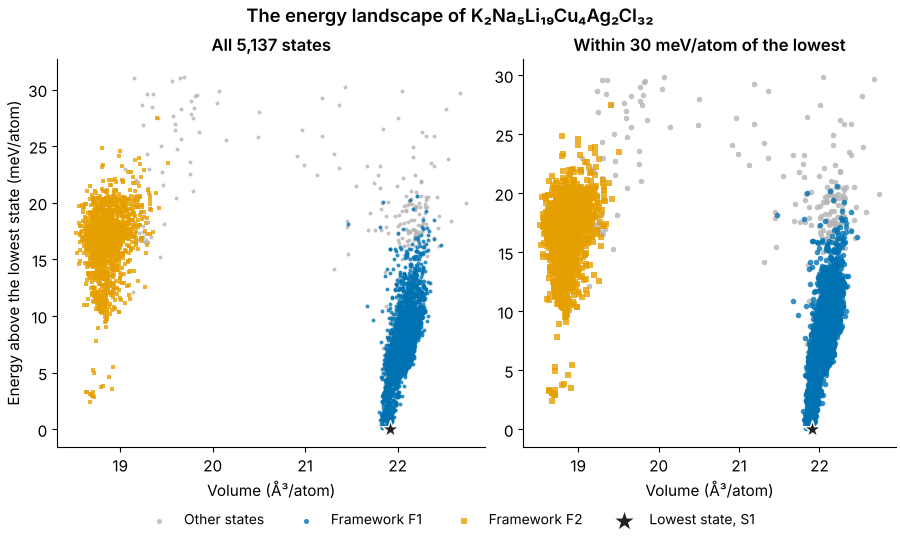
The energy and volume of the 5,137 states that the search relaxed fully, of which 5,132 lie within 30 meV/atom of the lowest. The lowest, S1, has space group P1 and 21.91 Å³/atom. Only the lower starts were followed to the end, so high states are under-counted. A framework's colour marks any state that loosely matches its geometry, in a cell of any size.

## The low-lying structures

S1, with 64 atoms in the cell that was calculated:
P1; a 9.450, b 12.270, c 13.632, α 69.2, β 71.7, γ 84.8
K 0.391 0.874 0.057
K 0.673 0.200 0.575
Na 0.233 0.500 0.827
Na 0.834 0.504 0.814
Na 0.842 0.837 0.628
Na 0.333 0.531 0.311
Na 0.979 0.182 0.852
Li 0.949 0.428 0.546
Li 0.969 0.738 0.344
Li 0.591 0.603 0.579
Li 0.811 0.039 0.314
Li 0.835 0.354 0.099
Li 0.192 0.694 0.546
Li 0.205 0.996 0.349
Li 0.446 0.431 0.048
Li 0.073 0.301 0.289
Li 0.097 0.612 0.093
Li 0.448 0.918 0.547
Li 0.461 0.231 0.332
Li 0.073 0.819 0.801
Li 0.117 0.133 0.573
Li 0.722 0.673 0.033
Li 0.920 0.904 0.069
Li 0.566 0.819 0.300
Li 0.580 0.122 0.102
Li 0.479 0.726 0.826
Cu 0.563 0.291 0.808
Cu 0.732 0.986 0.842
Cu 0.311 0.033 0.797
Cu 0.337 0.376 0.577
Ag 0.186 0.180 0.049
Ag 0.730 0.519 0.312
Cl 0.816 0.877 0.257
Cl 0.154 0.685 0.211
Cl 0.444 0.751 0.494
Cl 0.808 0.572 0.454
Cl 0.060 0.668 0.732
Cl 0.450 0.427 0.684
Cl 0.683 0.494 0.020
Cl 0.020 0.336 0.942
Cl 0.051 0.128 0.257
Cl 0.419 0.969 0.222
Cl 0.686 0.992 0.502
Cl 0.056 0.826 0.445
Cl 0.329 0.873 0.743
Cl 0.655 0.652 0.707
Cl 0.959 0.753 0.993
Cl 0.310 0.581 0.960
Cl 0.319 0.361 0.232
Cl 0.680 0.189 0.210
Cl 0.992 0.280 0.473
Cl 0.307 0.065 0.455
Cl 0.522 0.098 0.816
Cl 0.948 0.982 0.705
Cl 0.143 0.019 0.977
Cl 0.633 0.797 0.893
Cl 0.576 0.681 0.209
Cl 0.943 0.443 0.186
Cl 0.172 0.518 0.519
Cl 0.516 0.358 0.416
Cl 0.817 0.335 0.733
Cl 0.219 0.194 0.679
Cl 0.450 0.269 0.993
Cl 0.753 0.032 0.989
K has 4 or 6 Cl at 2.97–3.40 Å; Na has 4 or 5 Cl at 2.65–3.08 Å; Li has 4 Cl at 2.29–2.43 Å; Cu has 4 Cl at 2.30–2.42 Å; Ag has 4 Cl at 2.55–2.68 Å.
Volume 21.91 Å³/atom. Energy 0.0 meV/atom.
By those neighbours, the K polyhedra share corners with one another and form isolated groups; the Na polyhedra share corners and edges with one another and form isolated groups; the Li polyhedra share corners with one another and form a three-dimensional network; the Cu polyhedra share corners with one another and form isolated groups; no two Ag share an anion. All the bonds between cations and anions together form a three-dimensional network.

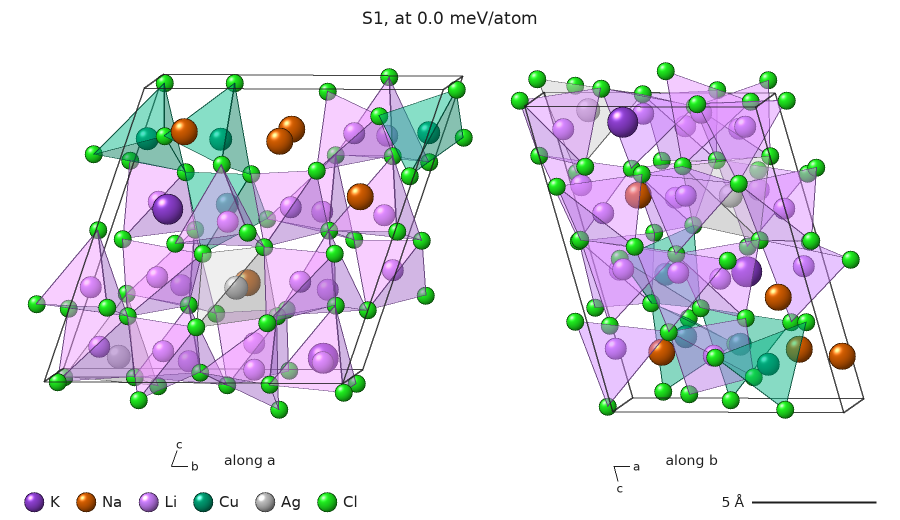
S1, at 0.0 meV/atom, seen along a (left) and along b (right), with its conventional cell outlined. Polyhedra are drawn round Li, Cu and Ag, and the bonds of K and Na are left out.

S2, with 64 atoms in the cell that was calculated:
P1; a 9.456, b 12.261, c 13.606, α 69.2, β 71.8, γ 84.8
K 0.390 0.868 0.053
K 0.680 0.196 0.575
Na 0.234 0.504 0.828
Na 0.835 0.502 0.814
Na 0.837 0.835 0.631
Na 0.331 0.530 0.310
Na 0.978 0.182 0.852
Li 0.949 0.429 0.545
Li 0.966 0.737 0.346
Li 0.587 0.602 0.579
Li 0.810 0.037 0.314
Li 0.836 0.351 0.099
Li 0.190 0.693 0.545
Li 0.203 0.994 0.348
Li 0.448 0.431 0.047
Li 0.076 0.300 0.287
Li 0.094 0.612 0.095
Li 0.447 0.916 0.547
Li 0.462 0.230 0.333
Li 0.070 0.820 0.800
Li 0.118 0.132 0.572
Li 0.723 0.671 0.033
Li 0.918 0.904 0.069
Li 0.563 0.818 0.298
Li 0.578 0.121 0.102
Li 0.334 0.374 0.578
Cu 0.560 0.291 0.806
Cu 0.474 0.727 0.823
Cu 0.731 0.987 0.842
Cu 0.308 0.035 0.796
Ag 0.187 0.179 0.049
Ag 0.727 0.515 0.314
Cl 0.813 0.875 0.257
Cl 0.151 0.684 0.213
Cl 0.442 0.750 0.493
Cl 0.804 0.571 0.454
Cl 0.058 0.668 0.733
Cl 0.445 0.427 0.685
Cl 0.685 0.493 0.020
Cl 0.022 0.337 0.940
Cl 0.050 0.128 0.256
Cl 0.415 0.967 0.219
Cl 0.685 0.990 0.502
Cl 0.052 0.826 0.446
Cl 0.326 0.874 0.742
Cl 0.654 0.648 0.707
Cl 0.959 0.753 0.993
Cl 0.309 0.582 0.963
Cl 0.321 0.360 0.231
Cl 0.679 0.187 0.210
Cl 0.996 0.281 0.471
Cl 0.307 0.064 0.454
Cl 0.520 0.097 0.815
Cl 0.946 0.984 0.703
Cl 0.142 0.018 0.977
Cl 0.638 0.796 0.889
Cl 0.575 0.679 0.208
Cl 0.942 0.442 0.186
Cl 0.172 0.517 0.520
Cl 0.513 0.355 0.421
Cl 0.815 0.334 0.732
Cl 0.217 0.196 0.679
Cl 0.450 0.269 0.991
Cl 0.753 0.032 0.989
K has 4 or 6 Cl at 2.98–3.40 Å; Na has 4 or 5 Cl at 2.65–3.08 Å; Li has 4 Cl at 2.29–2.43 Å; Cu has 4 Cl at 2.30–2.42 Å; Ag has 4 Cl at 2.56–2.69 Å.
Volume 21.89 Å³/atom. Energy +0.1 meV/atom.
By those neighbours, the K polyhedra share corners with one another and form isolated groups; the Na polyhedra share corners and edges with one another and form isolated groups; the Li polyhedra share corners with one another and form a three-dimensional network; the Cu polyhedra share corners with one another and form isolated groups; no two Ag share an anion. All the bonds between cations and anions together form a three-dimensional network.

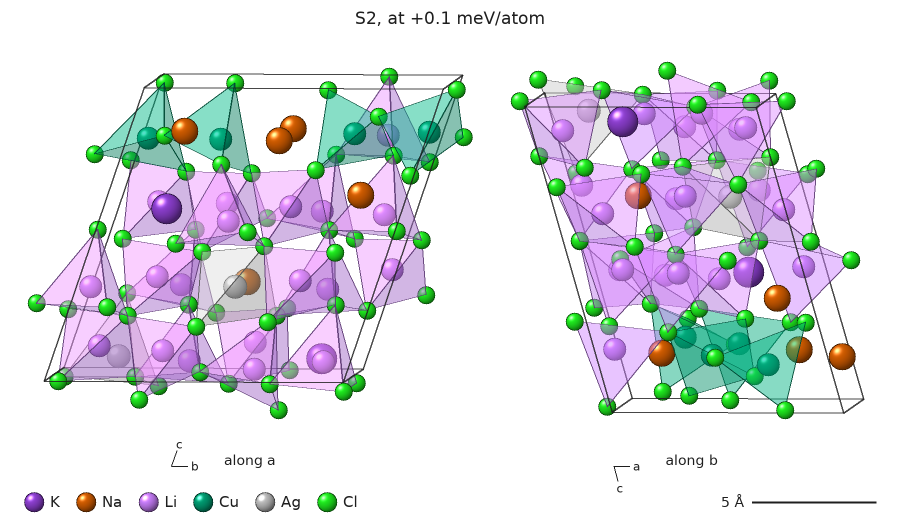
S2, at +0.1 meV/atom, seen along a (left) and along b (right), with its conventional cell outlined. Polyhedra are drawn round Li, Cu and Ag, and the bonds of K and Na are left out.

S3, with 64 atoms in the cell that was calculated:
P1; a 9.410, b 12.318, c 13.590, α 68.8, β 72.1, γ 84.5
K 0.394 0.857 0.053
K 0.681 0.194 0.573
Na 0.205 0.167 0.058
Na 0.843 0.496 0.815
Na 0.842 0.833 0.632
Na 0.331 0.528 0.313
Na 0.986 0.181 0.851
Li 0.943 0.432 0.542
Li 0.966 0.732 0.348
Li 0.588 0.601 0.580
Li 0.809 0.040 0.316
Li 0.837 0.352 0.104
Li 0.188 0.689 0.551
Li 0.194 0.998 0.351
Li 0.451 0.434 0.045
Li 0.067 0.308 0.290
Li 0.092 0.607 0.097
Li 0.446 0.919 0.549
Li 0.460 0.236 0.331
Li 0.078 0.818 0.801
Li 0.122 0.132 0.572
Li 0.731 0.669 0.028
Li 0.715 0.516 0.315
Li 0.928 0.902 0.066
Li 0.585 0.127 0.095
Li 0.485 0.719 0.820
Cu 0.567 0.294 0.801
Cu 0.735 0.985 0.842
Cu 0.316 0.032 0.795
Cu 0.340 0.378 0.574
Ag 0.227 0.497 0.834
Ag 0.559 0.829 0.294
Cl 0.833 0.884 0.252
Cl 0.152 0.681 0.213
Cl 0.434 0.750 0.505
Cl 0.792 0.567 0.443
Cl 0.060 0.665 0.737
Cl 0.435 0.432 0.691
Cl 0.689 0.493 0.017
Cl 0.027 0.331 0.948
Cl 0.039 0.136 0.264
Cl 0.392 0.988 0.201
Cl 0.685 0.987 0.505
Cl 0.055 0.823 0.446
Cl 0.333 0.872 0.744
Cl 0.665 0.645 0.704
Cl 0.963 0.752 0.992
Cl 0.307 0.581 0.958
Cl 0.316 0.365 0.229
Cl 0.675 0.187 0.211
Cl 0.997 0.281 0.474
Cl 0.310 0.066 0.451
Cl 0.526 0.100 0.814
Cl 0.952 0.982 0.704
Cl 0.149 0.014 0.974
Cl 0.642 0.796 0.885
Cl 0.584 0.665 0.207
Cl 0.919 0.449 0.199
Cl 0.167 0.518 0.519
Cl 0.525 0.364 0.414
Cl 0.821 0.334 0.729
Cl 0.227 0.195 0.676
Cl 0.468 0.279 0.985
Cl 0.757 0.030 0.989
K has 4 or 6 Cl at 2.97–3.50 Å; Na has 5 Cl at 2.66–3.16 Å (uncounted ones from 3.25); Li has 4 Cl at 2.28–2.46 Å; Cu has 4 Cl at 2.29–2.40 Å; Ag has 4 Cl at 2.57–2.67 Å.
Volume 21.83 Å³/atom. Energy +0.1 meV/atom.
By those neighbours, the K polyhedra share corners with one another and form isolated groups; the Na polyhedra share corners and edges with one another and form isolated groups; the Li polyhedra share corners with one another and form a three-dimensional network; the Cu polyhedra share corners with one another and form isolated groups; no two Ag share an anion. All the bonds between cations and anions together form a three-dimensional network.

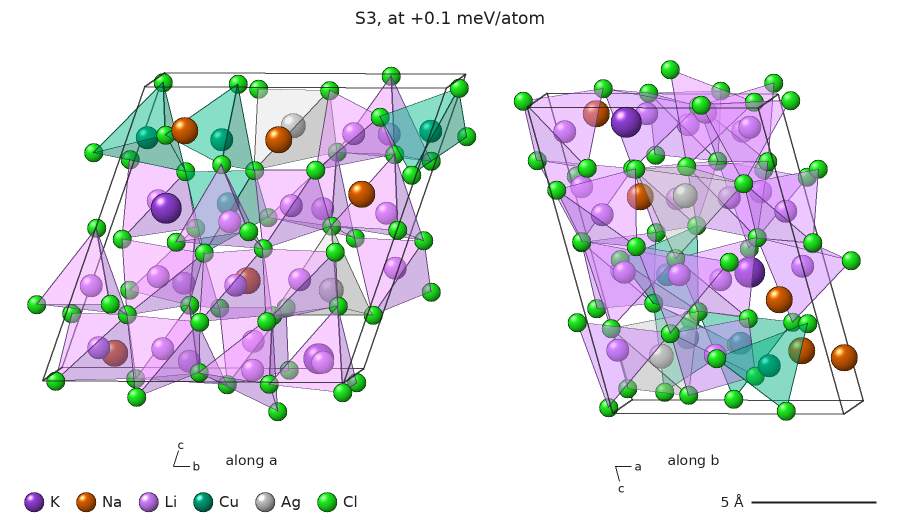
S3, at +0.1 meV/atom, seen along a (left) and along b (right), with its conventional cell outlined. Polyhedra are drawn round Li, Cu and Ag, and the bonds of K and Na are left out.

S4, with 64 atoms in the cell that was calculated:
P1; a 9.453, b 12.271, c 13.627, α 69.1, β 71.7, γ 84.8
K 0.390 0.870 0.054
K 0.677 0.197 0.570
Na 0.235 0.506 0.826
Na 0.837 0.505 0.814
Na 0.838 0.836 0.630
Na 0.331 0.530 0.312
Na 0.980 0.185 0.851
Li 0.948 0.428 0.548
Li 0.967 0.738 0.345
Li 0.562 0.287 0.810
Li 0.588 0.602 0.580
Li 0.811 0.038 0.313
Li 0.836 0.353 0.099
Li 0.191 0.695 0.545
Li 0.204 0.995 0.348
Li 0.447 0.432 0.048
Li 0.074 0.301 0.288
Li 0.095 0.613 0.094
Li 0.447 0.917 0.546
Li 0.462 0.232 0.332
Li 0.070 0.821 0.800
Li 0.118 0.134 0.571
Li 0.723 0.673 0.033
Li 0.920 0.906 0.067
Li 0.564 0.819 0.298
Li 0.579 0.122 0.102
Cu 0.475 0.728 0.824
Cu 0.731 0.988 0.841
Cu 0.309 0.035 0.796
Cu 0.337 0.377 0.579
Ag 0.188 0.181 0.049
Ag 0.730 0.519 0.313
Cl 0.815 0.876 0.255
Cl 0.153 0.684 0.213
Cl 0.444 0.750 0.494
Cl 0.806 0.571 0.455
Cl 0.059 0.671 0.732
Cl 0.449 0.426 0.687
Cl 0.685 0.494 0.020
Cl 0.023 0.339 0.941
Cl 0.051 0.129 0.256
Cl 0.417 0.967 0.220
Cl 0.686 0.989 0.501
Cl 0.053 0.827 0.445
Cl 0.327 0.875 0.742
Cl 0.655 0.650 0.707
Cl 0.960 0.754 0.993
Cl 0.309 0.582 0.963
Cl 0.320 0.362 0.232
Cl 0.680 0.188 0.210
Cl 0.993 0.282 0.472
Cl 0.307 0.065 0.454
Cl 0.523 0.100 0.812
Cl 0.947 0.984 0.703
Cl 0.143 0.020 0.976
Cl 0.638 0.797 0.890
Cl 0.575 0.680 0.208
Cl 0.942 0.443 0.186
Cl 0.171 0.518 0.521
Cl 0.515 0.358 0.417
Cl 0.814 0.336 0.735
Cl 0.218 0.195 0.678
Cl 0.451 0.270 0.992
Cl 0.754 0.035 0.987
K has 4 or 6 Cl at 2.98–3.44 Å; Na has 4 or 5 Cl at 2.65–3.07 Å; Li has 4 Cl at 2.28–2.43 Å; Cu has 4 Cl at 2.30–2.41 Å; Ag has 4 Cl at 2.55–2.69 Å.
Volume 21.91 Å³/atom. Energy +0.1 meV/atom.
By those neighbours, the K polyhedra share corners with one another and form isolated groups; the Na polyhedra share corners and edges with one another and form isolated groups; the Li polyhedra share corners with one another and form a three-dimensional network; the Cu polyhedra share corners with one another and form isolated groups; no two Ag share an anion. All the bonds between cations and anions together form a three-dimensional network.

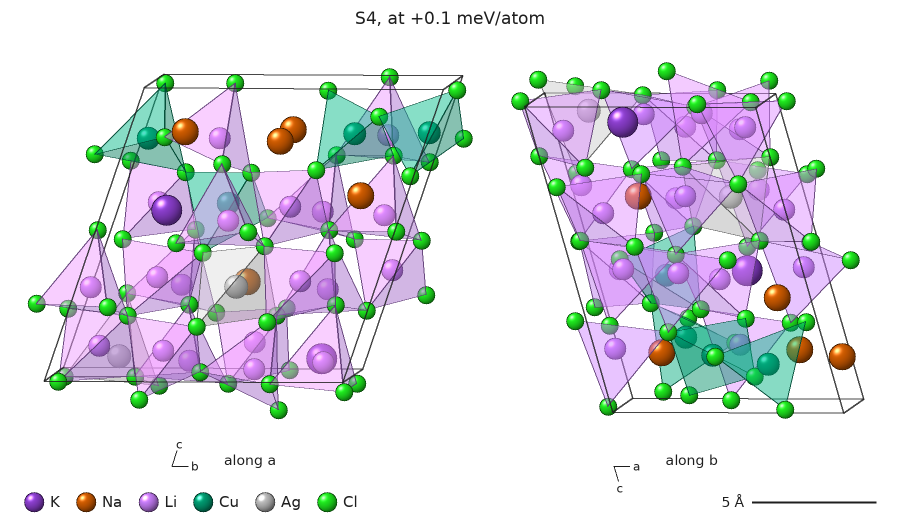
S4, at +0.1 meV/atom, seen along a (left) and along b (right), with its conventional cell outlined. Polyhedra are drawn round Li, Cu and Ag, and the bonds of K and Na are left out.

S5, with 64 atoms in the cell that was calculated:
P1; a 9.413, b 12.318, c 13.588, α 68.8, β 72.1, γ 84.5
K 0.393 0.855 0.051
K 0.684 0.192 0.568
Na 0.203 0.167 0.061
Na 0.845 0.497 0.817
Na 0.837 0.833 0.636
Na 0.329 0.528 0.314
Na 0.985 0.184 0.851
Li 0.941 0.433 0.545
Li 0.965 0.733 0.349
Li 0.564 0.291 0.805
Li 0.585 0.600 0.580
Li 0.808 0.040 0.317
Li 0.837 0.352 0.105
Li 0.186 0.690 0.552
Li 0.193 0.997 0.352
Li 0.451 0.434 0.045
Li 0.067 0.309 0.291
Li 0.090 0.608 0.098
Li 0.443 0.918 0.550
Li 0.459 0.236 0.331
Li 0.076 0.819 0.801
Li 0.122 0.133 0.571
Li 0.731 0.670 0.029
Li 0.714 0.516 0.316
Li 0.928 0.904 0.065
Li 0.582 0.126 0.097
Cu 0.481 0.721 0.818
Cu 0.734 0.987 0.841
Cu 0.315 0.035 0.795
Cu 0.340 0.379 0.576
Ag 0.230 0.501 0.832
Ag 0.558 0.829 0.294
Cl 0.832 0.884 0.251
Cl 0.151 0.681 0.215
Cl 0.433 0.750 0.505
Cl 0.791 0.568 0.445
Cl 0.060 0.666 0.738
Cl 0.435 0.430 0.693
Cl 0.690 0.493 0.018
Cl 0.029 0.332 0.949
Cl 0.037 0.136 0.267
Cl 0.390 0.987 0.200
Cl 0.683 0.984 0.505
Cl 0.051 0.824 0.448
Cl 0.331 0.874 0.744
Cl 0.664 0.643 0.706
Cl 0.963 0.753 0.993
Cl 0.306 0.582 0.960
Cl 0.316 0.366 0.229
Cl 0.674 0.187 0.212
Cl 0.997 0.284 0.475
Cl 0.310 0.066 0.450
Cl 0.528 0.103 0.810
Cl 0.952 0.984 0.702
Cl 0.149 0.016 0.974
Cl 0.645 0.796 0.883
Cl 0.583 0.666 0.207
Cl 0.918 0.449 0.200
Cl 0.167 0.519 0.520
Cl 0.523 0.365 0.415
Cl 0.818 0.336 0.732
Cl 0.225 0.196 0.675
Cl 0.467 0.279 0.986
Cl 0.757 0.032 0.988
K has 4 or 6 Cl at 2.98–3.55 Å; Na has 5 or 6 Cl at 2.66–3.18 Å; Li has 4 Cl at 2.29–2.46 Å; Cu has 4 Cl at 2.30–2.40 Å; Ag has 4 Cl at 2.57–2.66 Å.
Volume 21.83 Å³/atom. Energy +0.2 meV/atom.
By those neighbours, the K polyhedra share corners with one another and form isolated groups; the Na polyhedra share corners and edges with one another and form isolated groups; the Li polyhedra share corners with one another and form a three-dimensional network; the Cu polyhedra share corners with one another and form isolated groups; no two Ag share an anion. All the bonds between cations and anions together form a three-dimensional network.

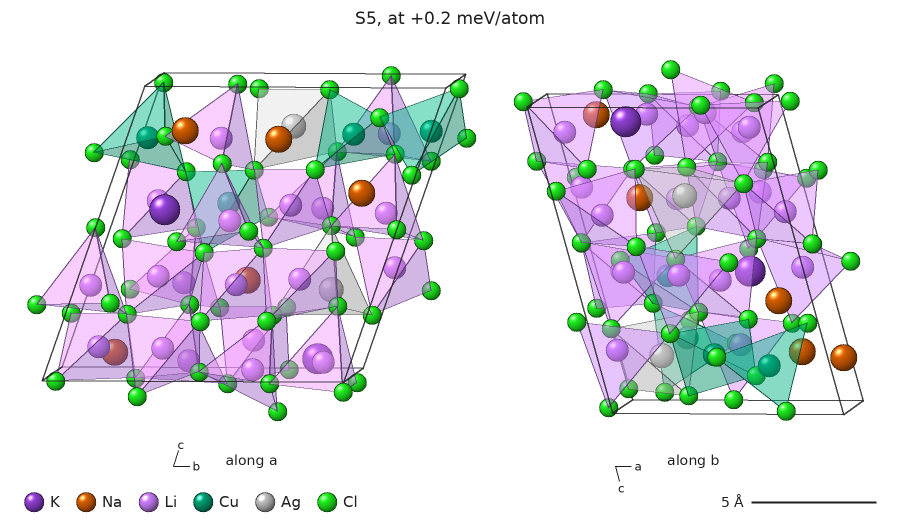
S5, at +0.2 meV/atom, seen along a (left) and along b (right), with its conventional cell outlined. Polyhedra are drawn round Li, Cu and Ag, and the bonds of K and Na are left out.

S6, with 64 atoms in the cell that was calculated:
P1; a 9.451, b 12.270, c 13.617, α 69.1, β 71.8, γ 84.7
K 0.390 0.871 0.056
K 0.680 0.194 0.576
Na 0.230 0.500 0.828
Na 0.834 0.502 0.812
Na 0.842 0.836 0.628
Na 0.331 0.530 0.310
Na 0.977 0.179 0.849
Li 0.948 0.430 0.545
Li 0.967 0.737 0.344
Li 0.588 0.602 0.579
Li 0.810 0.038 0.312
Li 0.834 0.352 0.097
Li 0.191 0.692 0.545
Li 0.203 0.994 0.348
Li 0.446 0.431 0.046
Li 0.076 0.300 0.284
Li 0.096 0.612 0.092
Li 0.447 0.916 0.547
Li 0.461 0.231 0.333
Li 0.072 0.820 0.798
Li 0.723 0.672 0.031
Li 0.918 0.903 0.068
Li 0.564 0.817 0.298
Li 0.578 0.121 0.102
Li 0.479 0.725 0.825
Li 0.335 0.374 0.577
Cu 0.559 0.291 0.806
Cu 0.117 0.139 0.567
Cu 0.730 0.986 0.841
Cu 0.310 0.031 0.795
Ag 0.185 0.178 0.047
Ag 0.729 0.515 0.312
Cl 0.815 0.876 0.256
Cl 0.152 0.684 0.211
Cl 0.443 0.750 0.493
Cl 0.805 0.571 0.452
Cl 0.058 0.668 0.732
Cl 0.444 0.427 0.684
Cl 0.684 0.493 0.018
Cl 0.018 0.334 0.939
Cl 0.050 0.127 0.255
Cl 0.417 0.967 0.221
Cl 0.686 0.990 0.501
Cl 0.054 0.825 0.444
Cl 0.328 0.872 0.742
Cl 0.656 0.651 0.705
Cl 0.959 0.753 0.991
Cl 0.310 0.581 0.959
Cl 0.320 0.361 0.231
Cl 0.679 0.188 0.209
Cl 0.992 0.284 0.467
Cl 0.307 0.064 0.453
Cl 0.520 0.097 0.816
Cl 0.947 0.985 0.703
Cl 0.142 0.017 0.975
Cl 0.634 0.797 0.890
Cl 0.576 0.679 0.207
Cl 0.943 0.442 0.183
Cl 0.172 0.515 0.520
Cl 0.515 0.355 0.420
Cl 0.814 0.333 0.731
Cl 0.221 0.194 0.678
Cl 0.448 0.268 0.991
Cl 0.752 0.031 0.989
K has 4 or 6 Cl at 2.97–3.40 Å; Na has 4 or 5 Cl at 2.65–3.06 Å; Li has 4 Cl at 2.29–2.42 Å; Cu has 4 Cl at 2.29–2.43 Å; Ag has 4 Cl at 2.55–2.69 Å.
Volume 21.89 Å³/atom. Energy +0.4 meV/atom.
By those neighbours, the K polyhedra share corners with one another and form isolated groups; the Na polyhedra share corners and edges with one another and form isolated groups; the Li polyhedra share corners with one another and form a three-dimensional network; the Cu polyhedra share corners with one another and form chains; no two Ag share an anion. All the bonds between cations and anions together form a three-dimensional network.

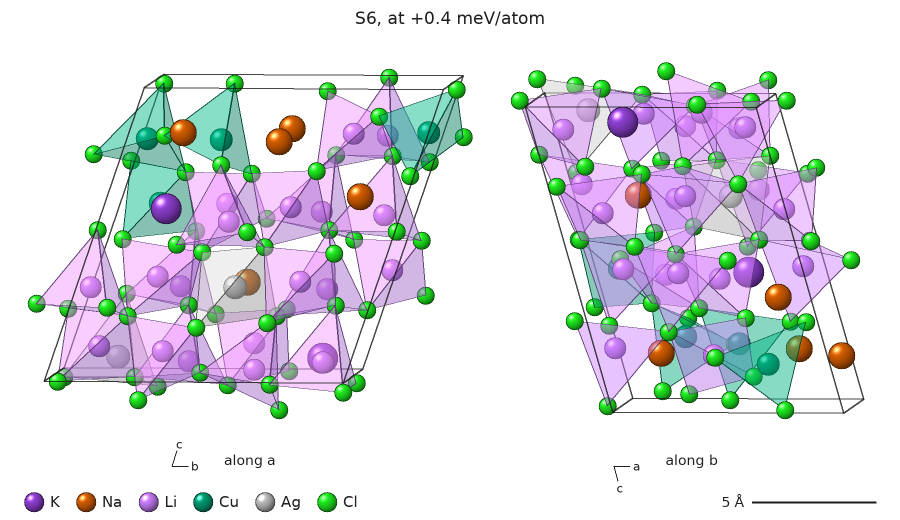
S6, at +0.4 meV/atom, seen along a (left) and along b (right), with its conventional cell outlined. Polyhedra are drawn round Li, Cu and Ag, and the bonds of K and Na are left out.

S7, with 64 atoms in the cell that was calculated:
P1; a 9.456, b 12.263, c 13.639, α 69.1, β 71.7, γ 84.9
K 0.389 0.873 0.057
K 0.676 0.201 0.570
Na 0.231 0.502 0.825
Na 0.836 0.505 0.811
Na 0.841 0.837 0.627
Na 0.326 0.529 0.313
Na 0.979 0.182 0.851
Li 0.967 0.738 0.343
Li 0.558 0.285 0.810
Li 0.588 0.602 0.580
Li 0.809 0.038 0.313
Li 0.834 0.354 0.098
Li 0.190 0.694 0.545
Li 0.203 0.995 0.349
Li 0.445 0.431 0.047
Li 0.074 0.301 0.287
Li 0.096 0.612 0.092
Li 0.447 0.917 0.547
Li 0.460 0.231 0.332
Li 0.071 0.820 0.800
Li 0.117 0.133 0.572
Li 0.720 0.672 0.033
Li 0.918 0.904 0.068
Li 0.563 0.817 0.299
Li 0.578 0.122 0.103
Li 0.478 0.725 0.826
Cu 0.941 0.428 0.549
Cu 0.730 0.986 0.841
Cu 0.309 0.032 0.796
Cu 0.336 0.376 0.578
Ag 0.184 0.180 0.049
Ag 0.728 0.519 0.311
Cl 0.814 0.876 0.256
Cl 0.152 0.684 0.211
Cl 0.443 0.749 0.494
Cl 0.805 0.572 0.453
Cl 0.058 0.670 0.731
Cl 0.450 0.425 0.686
Cl 0.684 0.494 0.017
Cl 0.020 0.336 0.941
Cl 0.050 0.128 0.257
Cl 0.417 0.968 0.223
Cl 0.685 0.991 0.501
Cl 0.054 0.825 0.444
Cl 0.328 0.872 0.743
Cl 0.654 0.652 0.706
Cl 0.957 0.753 0.993
Cl 0.308 0.580 0.959
Cl 0.319 0.362 0.230
Cl 0.679 0.189 0.210
Cl 0.995 0.280 0.471
Cl 0.306 0.064 0.455
Cl 0.522 0.099 0.811
Cl 0.947 0.983 0.704
Cl 0.142 0.019 0.976
Cl 0.631 0.797 0.893
Cl 0.572 0.680 0.209
Cl 0.941 0.442 0.185
Cl 0.168 0.516 0.522
Cl 0.512 0.358 0.417
Cl 0.812 0.333 0.735
Cl 0.218 0.194 0.679
Cl 0.449 0.268 0.993
Cl 0.751 0.033 0.988
K has 4 or 6 Cl at 2.97–3.44 Å; Na has 4 or 5 Cl at 2.65–3.08 Å; Li has 4 Cl at 2.28–2.43 Å; Cu has 4 Cl at 2.30–2.42 Å; Ag has 4 Cl at 2.55–2.68 Å.
Volume 21.92 Å³/atom. Energy +0.4 meV/atom.
By those neighbours, the K polyhedra share corners with one another and form isolated groups; the Na polyhedra share corners and edges with one another and form isolated groups; the Li polyhedra share corners with one another and form a three-dimensional network; the Cu polyhedra share corners with one another and form isolated groups; no two Ag share an anion. All the bonds between cations and anions together form a three-dimensional network.

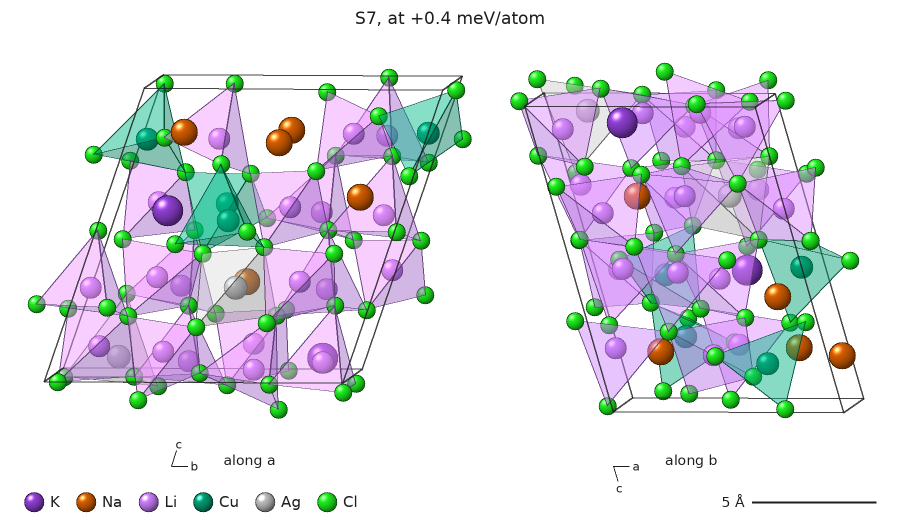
S7, at +0.4 meV/atom, seen along a (left) and along b (right), with its conventional cell outlined. Polyhedra are drawn round Li, Cu and Ag, and the bonds of K and Na are left out.

S8, with 64 atoms in the cell that was calculated:
P1; a 9.460, b 12.257, c 13.610, α 69.2, β 71.8, γ 84.9
K 0.390 0.864 0.055
K 0.684 0.194 0.572
Na 0.235 0.501 0.828
Na 0.838 0.499 0.813
Na 0.835 0.831 0.634
Na 0.326 0.525 0.314
Na 0.979 0.178 0.854
Li 0.965 0.734 0.348
Li 0.557 0.282 0.811
Li 0.586 0.596 0.582
Li 0.809 0.033 0.315
Li 0.836 0.348 0.100
Li 0.188 0.690 0.547
Li 0.203 0.990 0.350
Li 0.448 0.427 0.048
Li 0.076 0.297 0.288
Li 0.093 0.608 0.096
Li 0.447 0.912 0.548
Li 0.461 0.227 0.335
Li 0.070 0.816 0.802
Li 0.119 0.128 0.574
Li 0.722 0.667 0.034
Li 0.918 0.900 0.070
Li 0.562 0.813 0.300
Li 0.576 0.116 0.105
Li 0.332 0.370 0.582
Cu 0.943 0.425 0.551
Cu 0.474 0.723 0.825
Cu 0.731 0.983 0.843
Cu 0.308 0.030 0.797
Ag 0.187 0.175 0.051
Ag 0.725 0.511 0.315
Cl 0.812 0.871 0.258
Cl 0.150 0.681 0.215
Cl 0.442 0.745 0.496
Cl 0.803 0.567 0.455
Cl 0.058 0.665 0.734
Cl 0.446 0.420 0.689
Cl 0.686 0.489 0.019
Cl 0.023 0.333 0.942
Cl 0.049 0.124 0.258
Cl 0.414 0.961 0.222
Cl 0.685 0.985 0.504
Cl 0.050 0.822 0.448
Cl 0.326 0.869 0.744
Cl 0.654 0.643 0.709
Cl 0.958 0.749 0.995
Cl 0.308 0.577 0.965
Cl 0.321 0.357 0.232
Cl 0.679 0.183 0.212
Cl 0.000 0.277 0.472
Cl 0.307 0.059 0.455
Cl 0.523 0.094 0.813
Cl 0.947 0.980 0.705
Cl 0.142 0.014 0.978
Cl 0.639 0.792 0.891
Cl 0.573 0.674 0.210
Cl 0.941 0.438 0.188
Cl 0.170 0.512 0.525
Cl 0.510 0.352 0.423
Cl 0.811 0.328 0.737
Cl 0.217 0.191 0.681
Cl 0.450 0.264 0.994
Cl 0.752 0.029 0.990
K has 4 or 6 Cl at 2.97–3.44 Å; Na has 4 or 5 Cl at 2.65–3.08 Å; Li has 4 Cl at 2.28–2.43 Å; Cu has 4 Cl at 2.30–2.42 Å; Ag has 4 Cl at 2.55–2.69 Å.
Volume 21.89 Å³/atom. Energy +0.4 meV/atom.
By those neighbours, the K polyhedra share corners with one another and form isolated groups; the Na polyhedra share corners and edges with one another and form isolated groups; the Li polyhedra share corners with one another and form a three-dimensional network; the Cu polyhedra share corners with one another and form isolated groups; no two Ag share an anion. All the bonds between cations and anions together form a three-dimensional network.

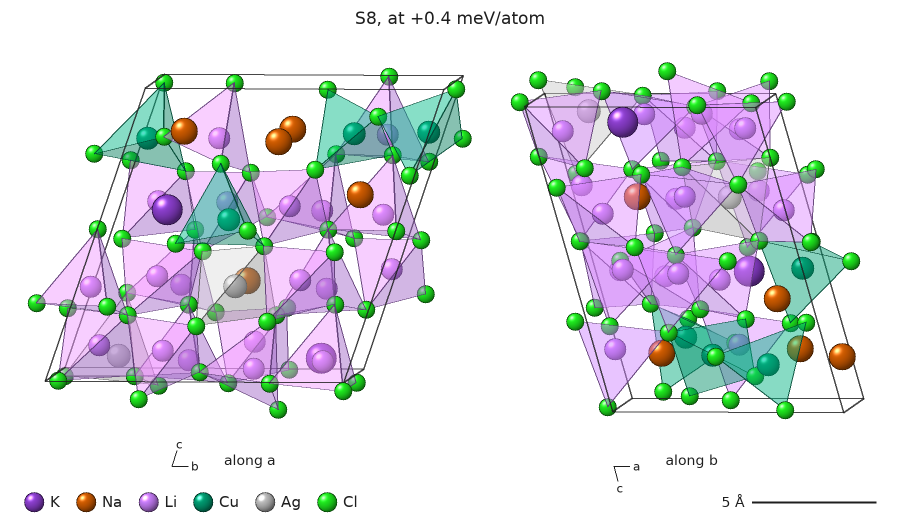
S8, at +0.4 meV/atom, seen along a (left) and along b (right), with its conventional cell outlined. Polyhedra are drawn round Li, Cu and Ag, and the bonds of K and Na are left out.

S9, with 64 atoms in the cell that was calculated:
P1; a 9.436, b 12.263, c 13.588, α 69.2, β 72.1, γ 84.8
K 0.394 0.861 0.050
K 0.679 0.197 0.575
Na 0.239 0.500 0.831
Na 0.839 0.499 0.815
Na 0.837 0.835 0.635
Na 0.332 0.530 0.310
Na 0.984 0.183 0.851
Li 0.943 0.432 0.541
Li 0.968 0.734 0.349
Li 0.590 0.599 0.578
Li 0.809 0.042 0.315
Li 0.836 0.351 0.103
Li 0.185 0.691 0.550
Li 0.196 0.998 0.349
Li 0.447 0.434 0.048
Li 0.068 0.308 0.288
Li 0.090 0.610 0.099
Li 0.446 0.919 0.549
Li 0.462 0.235 0.332
Li 0.075 0.819 0.801
Li 0.121 0.132 0.571
Li 0.732 0.668 0.030
Li 0.716 0.514 0.315
Li 0.336 0.377 0.574
Li 0.926 0.906 0.066
Li 0.576 0.127 0.097
Cu 0.565 0.292 0.804
Cu 0.480 0.724 0.822
Cu 0.737 0.986 0.843
Cu 0.314 0.037 0.794
Ag 0.191 0.173 0.054
Ag 0.562 0.826 0.297
Cl 0.835 0.884 0.252
Cl 0.154 0.684 0.215
Cl 0.434 0.748 0.508
Cl 0.796 0.568 0.442
Cl 0.058 0.666 0.737
Cl 0.445 0.426 0.684
Cl 0.686 0.491 0.018
Cl 0.023 0.336 0.945
Cl 0.044 0.136 0.258
Cl 0.397 0.981 0.206
Cl 0.686 0.990 0.504
Cl 0.051 0.826 0.449
Cl 0.331 0.874 0.744
Cl 0.660 0.645 0.706
Cl 0.963 0.755 0.993
Cl 0.308 0.585 0.965
Cl 0.316 0.362 0.231
Cl 0.675 0.187 0.210
Cl 0.996 0.280 0.473
Cl 0.310 0.065 0.451
Cl 0.526 0.097 0.816
Cl 0.953 0.984 0.704
Cl 0.148 0.019 0.974
Cl 0.648 0.795 0.885
Cl 0.587 0.664 0.208
Cl 0.921 0.449 0.198
Cl 0.169 0.518 0.519
Cl 0.523 0.364 0.415
Cl 0.818 0.335 0.730
Cl 0.224 0.197 0.676
Cl 0.449 0.276 0.987
Cl 0.756 0.034 0.990
K has 4 or 6 Cl at 2.98–3.42 Å; Na has 4 to 6 Cl at 2.65–3.20 Å; Li has 4 Cl at 2.29–2.44 Å; Cu has 4 Cl at 2.30–2.41 Å; Ag has 4 Cl at 2.56–2.73 Å.
Volume 21.84 Å³/atom. Energy +0.4 meV/atom.
By those neighbours, the K polyhedra share corners with one another and form isolated groups; the Na polyhedra share corners and edges with one another and form isolated groups; the Li polyhedra share corners with one another and form a three-dimensional network; the Cu polyhedra share corners with one another and form isolated groups; no two Ag share an anion. All the bonds between cations and anions together form a three-dimensional network.

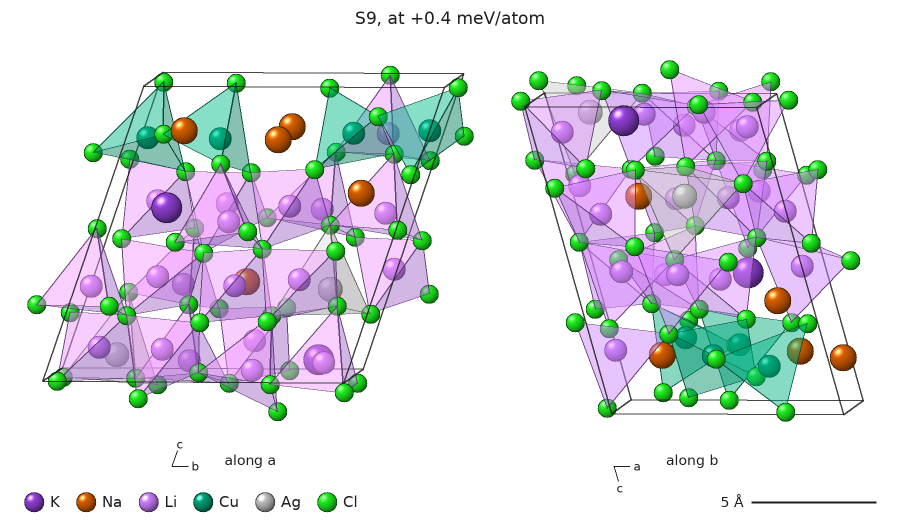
S9, at +0.4 meV/atom, seen along a (left) and along b (right), with its conventional cell outlined. Polyhedra are drawn round Li, Cu and Ag, and the bonds of K and Na are left out.

S10, with 64 atoms in the cell that was calculated:
P1; a 9.450, b 12.270, c 13.637, α 69.1, β 71.7, γ 84.9
K 0.392 0.876 0.058
K 0.674 0.195 0.573
Na 0.232 0.502 0.826
Na 0.834 0.504 0.816
Na 0.841 0.834 0.630
Na 0.331 0.530 0.313
Na 0.976 0.182 0.855
Li 0.948 0.426 0.550
Li 0.969 0.736 0.345
Li 0.561 0.284 0.812
Li 0.590 0.600 0.582
Li 0.811 0.036 0.314
Li 0.834 0.353 0.100
Li 0.191 0.693 0.546
Li 0.202 0.995 0.352
Li 0.444 0.429 0.050
Li 0.072 0.300 0.290
Li 0.097 0.611 0.094
Li 0.446 0.915 0.549
Li 0.459 0.230 0.333
Li 0.071 0.819 0.802
Li 0.116 0.132 0.574
Li 0.721 0.672 0.035
Li 0.918 0.902 0.070
Li 0.566 0.816 0.302
Li 0.477 0.724 0.829
Cu 0.578 0.124 0.105
Cu 0.730 0.986 0.842
Cu 0.308 0.032 0.798
Cu 0.337 0.374 0.580
Ag 0.184 0.179 0.051
Ag 0.729 0.517 0.315
Cl 0.816 0.874 0.258
Cl 0.155 0.685 0.211
Cl 0.444 0.748 0.497
Cl 0.807 0.570 0.456
Cl 0.058 0.669 0.733
Cl 0.450 0.423 0.689
Cl 0.682 0.493 0.021
Cl 0.020 0.337 0.943
Cl 0.050 0.128 0.259
Cl 0.417 0.965 0.227
Cl 0.686 0.988 0.503
Cl 0.055 0.825 0.446
Cl 0.328 0.872 0.745
Cl 0.653 0.650 0.710
Cl 0.958 0.752 0.994
Cl 0.308 0.578 0.961
Cl 0.317 0.361 0.233
Cl 0.680 0.187 0.211
Cl 0.991 0.279 0.474
Cl 0.306 0.064 0.457
Cl 0.521 0.098 0.815
Cl 0.946 0.981 0.706
Cl 0.141 0.019 0.978
Cl 0.631 0.796 0.895
Cl 0.575 0.680 0.211
Cl 0.941 0.442 0.188
Cl 0.171 0.516 0.522
Cl 0.514 0.356 0.419
Cl 0.813 0.334 0.736
Cl 0.215 0.193 0.682
Cl 0.449 0.266 0.996
Cl 0.750 0.030 0.991
K has 4 or 6 Cl at 2.96–3.40 Å; Na has 4 or 5 Cl at 2.65–3.05 Å; Li has 4 Cl at 2.28–2.43 Å; Cu has 4 Cl at 2.30–2.42 Å; Ag has 4 Cl at 2.55–2.68 Å.
Volume 21.91 Å³/atom. Energy +0.4 meV/atom.
By those neighbours, the K polyhedra share corners with one another and form isolated groups; the Na polyhedra share corners and edges with one another and form isolated groups; the Li polyhedra share corners with one another and form a three-dimensional network; the Cu polyhedra share corners with one another and form isolated groups; no two Ag share an anion. All the bonds between cations and anions together form a three-dimensional network.

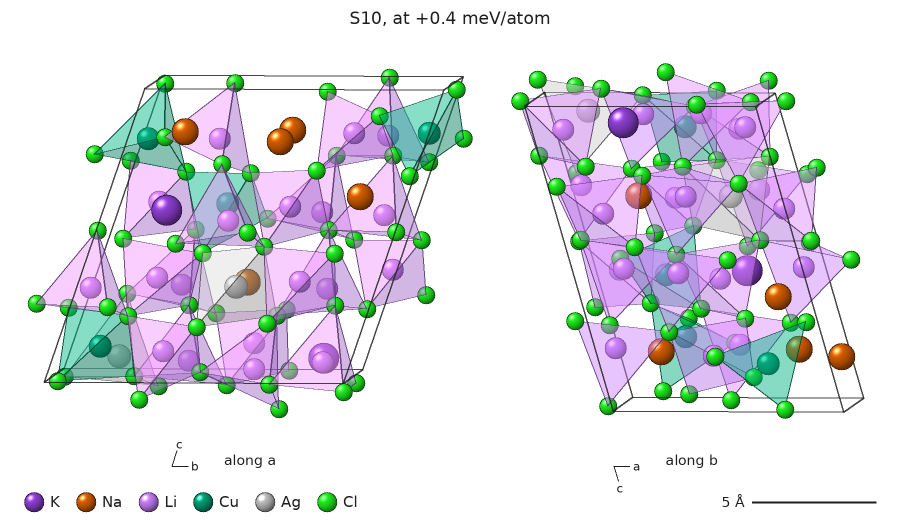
S10, at +0.4 meV/atom, seen along a (left) and along b (right), with its conventional cell outlined. Polyhedra are drawn round Li, Cu and Ag, and the bonds of K and Na are left out.

S11, with 64 atoms in the cell that was calculated:
P1; a 9.444, b 12.262, c 13.613, α 69.3, β 71.5, γ 84.6
K 0.402 0.882 0.048
K 0.666 0.214 0.569
Na 0.973 0.723 0.362
Na 0.837 0.502 0.813
Na 0.832 0.844 0.640
Na 0.338 0.536 0.301
Na 0.976 0.178 0.850
Li 0.942 0.422 0.545
Li 0.583 0.596 0.581
Li 0.810 0.043 0.315
Li 0.831 0.357 0.101
Li 0.195 0.696 0.552
Li 0.207 0.005 0.351
Li 0.444 0.427 0.045
Li 0.065 0.304 0.288
Li 0.096 0.607 0.090
Li 0.454 0.920 0.545
Li 0.459 0.240 0.329
Li 0.082 0.815 0.803
Li 0.123 0.131 0.574
Li 0.725 0.673 0.031
Li 0.712 0.515 0.312
Li 0.921 0.903 0.069
Li 0.581 0.118 0.106
Li 0.483 0.718 0.821
Li 0.567 0.818 0.299
Cu 0.327 0.388 0.570
Cu 0.557 0.292 0.807
Cu 0.733 0.987 0.838
Cu 0.312 0.036 0.791
Ag 0.222 0.493 0.832
Ag 0.186 0.178 0.047
Cl 0.813 0.884 0.255
Cl 0.174 0.688 0.193
Cl 0.448 0.751 0.495
Cl 0.780 0.542 0.454
Cl 0.062 0.663 0.739
Cl 0.432 0.427 0.691
Cl 0.679 0.495 0.018
Cl 0.014 0.333 0.944
Cl 0.051 0.132 0.254
Cl 0.416 0.966 0.225
Cl 0.689 0.998 0.504
Cl 0.060 0.840 0.463
Cl 0.336 0.873 0.742
Cl 0.667 0.651 0.698
Cl 0.961 0.752 0.993
Cl 0.309 0.574 0.953
Cl 0.312 0.364 0.228
Cl 0.678 0.192 0.210
Cl 0.993 0.271 0.475
Cl 0.318 0.071 0.453
Cl 0.526 0.099 0.810
Cl 0.960 0.982 0.712
Cl 0.144 0.020 0.972
Cl 0.638 0.796 0.886
Cl 0.590 0.675 0.211
Cl 0.921 0.448 0.197
Cl 0.160 0.529 0.510
Cl 0.513 0.372 0.409
Cl 0.812 0.334 0.733
Cl 0.223 0.201 0.676
Cl 0.451 0.262 0.994
Cl 0.750 0.028 0.990
K has 4 or 6 Cl at 2.96–3.50 Å; Na has 4 to 6 Cl at 2.63–3.21 Å (uncounted ones from 3.30); Li has 4 Cl at 2.29–2.42 Å; Cu has 4 Cl at 2.30–2.42 Å; Ag has 4 Cl at 2.56–2.69 Å.
Volume 21.84 Å³/atom. Energy +0.4 meV/atom.
By those neighbours, the K polyhedra share corners with one another and form isolated groups; the Na polyhedra share corners and edges with one another and form isolated groups; the Li polyhedra share corners with one another and form a three-dimensional network; the Cu polyhedra share corners with one another and form isolated groups; the Ag polyhedra share corners with one another and form isolated groups. All the bonds between cations and anions together form a three-dimensional network.

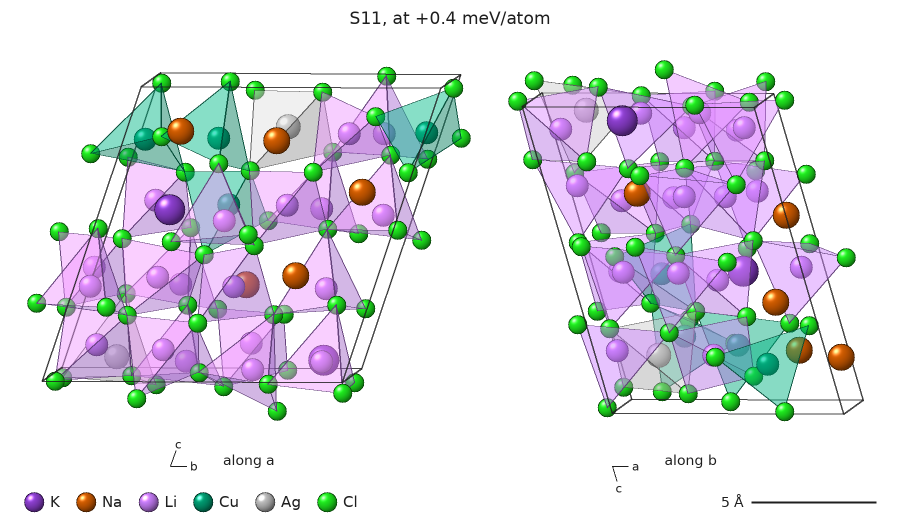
S11, at +0.4 meV/atom, seen along a (left) and along b (right), with its conventional cell outlined. Polyhedra are drawn round Li, Cu and Ag, and the bonds of K and Na are left out.
